# Thermoelectric transport: Yb2Os3S8O24, polymorph S10

The bands are VASP's, in r²SCAN, with a Hubbard U where the polymorph has one.

The nominal charges in Yb2Os3S8O24 are Yb +2, Os +4, S +4 and O -2.

## Thermoelectric transport in Yb2Os3S8O24 (S10)

The values are those of state S10, which stands for the polymorph. The bands, and any rates of scattering, are those of the calculation of the carriers.

### From the bands alone

The Seebeck coefficient S is the mean entropy that a carrier takes with it, over its charge. It depends on how the time between collisions changes with energy, and not on its size, so with few carriers, all of one kind, the bands nearly settle it. Rigid bands are filled to each doping. Two simple models show how much it hangs on the scattering: one time for all carriers, and a rate in proportion to the density of states, as sound waves give. σ/τ is the conductivity for each second of that one time. A mean S is tr(σS)/tr σ, in which each direction counts by its conductivity, so off-diagonal terms can put it outside the three entries shown. The second model's rate can turn the sign of S, which is that model's doing and no prediction. Where heat excites about as many carriers as the doping gives, electrons and holes cancel in S, which then hangs on the gap and on the ratio of their times.

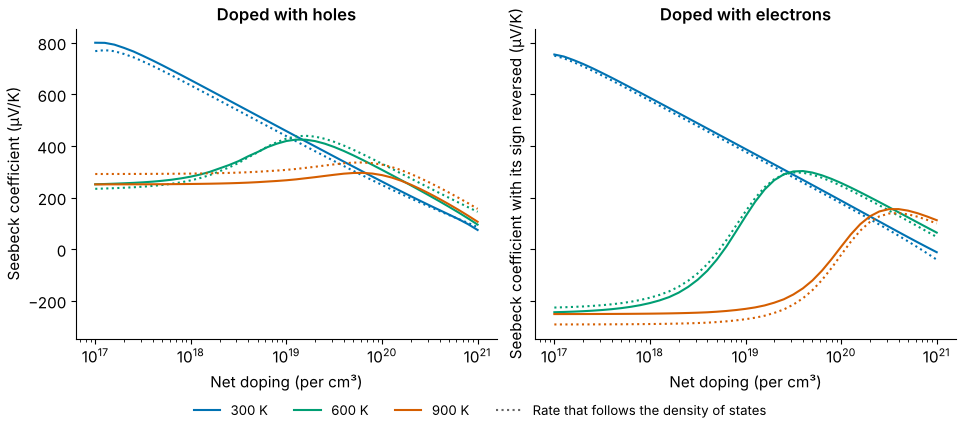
The Seebeck coefficient of Yb2Os3S8O24 (S10) from its bands alone, for grains side by side. Solid lines give every carrier the same time between collisions, and dotted ones a rate of scattering in proportion to the density of states.

With holes, BoltzTraP2's sums give the following, with S in μV/K:

| T (K) | Net doping per cm³ | Fermi level into the band (eV) | S xx | S yy | S zz | Mean S | Mean S in the second model | σ/τ (S/(m s)) |
| --- | --- | --- | --- | --- | --- | --- | --- | --- |
| 300 | 10¹⁷ | −0.193 | +759 | +785 | +745 | +800 | +768 | 1.26×10¹⁵ |
| 300 | 3×10¹⁷ | −0.165 | +699 | +719 | +668 | +753 | +731 | 3.64×10¹⁵ |
| 300 | 10¹⁸ | −0.134 | +599 | +619 | +566 | +655 | +635 | 1.21×10¹⁶ |
| 300 | 3×10¹⁸ | −0.105 | +505 | +525 | +472 | +561 | +541 | 3.62×10¹⁶ |
| 300 | 10¹⁹ | −0.074 | +401 | +421 | +368 | +458 | +438 | 1.21×10¹⁷ |
| 300 | 3×10¹⁹ | −0.044 | +306 | +326 | +273 | +364 | +346 | 3.62×10¹⁷ |
| 300 | 10²⁰ | −0.009 | +202 | +222 | +169 | +262 | +249 | 1.20×10¹⁸ |
| 300 | 3×10²⁰ | +0.030 | +107 | +126 | +72 | +174 | +168 | 3.65×10¹⁸ |
| 300 | 10²¹ | +0.106 | +13 | +28 | −24 | +75 | +86 | 1.36×10¹⁹ |
| 600 | 10¹⁷ | −0.230 | +175 | +291 | +117 | +252 | +234 | 8.60×10¹⁶ |
| 600 | 3×10¹⁷ | −0.229 | +182 | +297 | +124 | +259 | +242 | 8.68×10¹⁶ |
| 600 | 10¹⁸ | −0.226 | +206 | +313 | +148 | +281 | +267 | 8.99×10¹⁶ |
| 600 | 3×10¹⁸ | −0.215 | +265 | +353 | +211 | +338 | +330 | 1.00×10¹⁷ |
| 600 | 10¹⁹ | −0.185 | +355 | +399 | +310 | +419 | +429 | 1.57×10¹⁷ |
| 600 | 3×10¹⁹ | −0.135 | +339 | +361 | +303 | +399 | +419 | 3.80×10¹⁷ |
| 600 | 10²⁰ | −0.071 | +248 | +265 | +213 | +308 | +331 | 1.23×10¹⁸ |
| 600 | 3×10²⁰ | −0.004 | +151 | +167 | +115 | +212 | +241 | 3.67×10¹⁸ |
| 600 | 10²¹ | +0.099 | +36 | +49 | −3 | +96 | +145 | 1.19×10¹⁹ |
| 900 | 10¹⁷ | −0.216 | +138 | +228 | +38 | +251 | +292 | 5.79×10¹⁷ |
| 900 | 3×10¹⁷ | −0.216 | +139 | +228 | +38 | +252 | +292 | 5.80×10¹⁷ |
| 900 | 10¹⁸ | −0.215 | +140 | +229 | +40 | +253 | +293 | 5.83×10¹⁷ |
| 900 | 3×10¹⁸ | −0.213 | +145 | +232 | +46 | +256 | +297 | 5.92×10¹⁷ |
| 900 | 10¹⁹ | −0.207 | +162 | +241 | +67 | +267 | +308 | 6.26×10¹⁷ |
| 900 | 3×10¹⁹ | −0.188 | +197 | +257 | +114 | +288 | +328 | 7.44×10¹⁷ |
| 900 | 10²⁰ | −0.134 | +224 | +250 | +173 | +287 | +328 | 1.33×10¹⁸ |
| 900 | 3×10²⁰ | −0.048 | +169 | +180 | +133 | +219 | +262 | 3.42×10¹⁸ |
| 900 | 10²¹ | +0.085 | +67 | +64 | +30 | +106 | +157 | 1.03×10¹⁹ |

With four different tenths of the k-points left out of the fit, the mean S at 300 K and 10¹⁹ holes per cm³ is +457.3, +457.3, +457.4 and +457.5.

With electrons, BoltzTraP2's sums give the following, with S in μV/K:

| T (K) | Net doping per cm³ | Fermi level into the band (eV) | S xx | S yy | S zz | Mean S | Mean S in the second model | σ/τ (S/(m s)) |
| --- | --- | --- | --- | --- | --- | --- | --- | --- |
| 300 | 10¹⁷ | −0.198 | −714 | −729 | −738 | −754 | −750 | 1.69×10¹⁵ |
| 300 | 3×10¹⁷ | −0.170 | −667 | −699 | −717 | −687 | −677 | 4.91×10¹⁵ |
| 300 | 10¹⁸ | −0.139 | −569 | −603 | −623 | −587 | −576 | 1.63×10¹⁶ |
| 300 | 3×10¹⁸ | −0.111 | −475 | −509 | −529 | −492 | −482 | 4.88×10¹⁶ |
| 300 | 10¹⁹ | −0.079 | −372 | −406 | −427 | −388 | −378 | 1.61×10¹⁷ |
| 300 | 3×10¹⁹ | −0.050 | −278 | −311 | −336 | −293 | −283 | 4.70×10¹⁷ |
| 300 | 10²⁰ | −0.016 | −177 | −208 | −245 | −188 | −178 | 1.42×10¹⁸ |
| 300 | 3×10²⁰ | +0.019 | −97 | −117 | −183 | −92 | −79 | 3.22×10¹⁸ |
| 300 | 10²¹ | +0.065 | −46 | −27 | −123 | +11 | +40 | 4.39×10¹⁸ |
| 600 | 10¹⁷ | −0.262 | +166 | +285 | +109 | +244 | +226 | 8.54×10¹⁶ |
| 600 | 3×10¹⁷ | −0.261 | +158 | +279 | +100 | +236 | +217 | 8.48×10¹⁶ |
| 600 | 10¹⁸ | −0.257 | +130 | +258 | +72 | +208 | +188 | 8.28×10¹⁶ |
| 600 | 3×10¹⁸ | −0.247 | +46 | +189 | −11 | +125 | +100 | 7.90×10¹⁶ |
| 600 | 10¹⁹ | −0.217 | −193 | −59 | −241 | −127 | −147 | 8.59×10¹⁶ |
| 600 | 3×10¹⁹ | −0.168 | −331 | −292 | −380 | −299 | −296 | 1.63×10¹⁷ |
| 600 | 10²⁰ | −0.105 | −278 | −276 | −329 | −257 | −246 | 4.76×10¹⁷ |
| 600 | 3×10²⁰ | −0.045 | −192 | −191 | −243 | −168 | −155 | 1.22×10¹⁸ |
| 600 | 10²¹ | +0.028 | −99 | −92 | −143 | −65 | −48 | 2.54×10¹⁸ |
| 900 | 10¹⁷ | −0.277 | +138 | +228 | +37 | +251 | +291 | 5.78×10¹⁷ |
| 900 | 3×10¹⁷ | −0.277 | +137 | +227 | +36 | +251 | +291 | 5.77×10¹⁷ |
| 900 | 10¹⁸ | −0.276 | +135 | +226 | +34 | +249 | +290 | 5.74×10¹⁷ |
| 900 | 3×10¹⁸ | −0.275 | +130 | +223 | +29 | +246 | +286 | 5.66×10¹⁷ |
| 900 | 10¹⁹ | −0.268 | +110 | +211 | +6 | +231 | +271 | 5.40×10¹⁷ |
| 900 | 3×10¹⁹ | −0.249 | +48 | +166 | −58 | +180 | +219 | 4.84×10¹⁷ |
| 900 | 10²⁰ | −0.197 | −128 | −14 | −204 | −10 | +22 | 4.60×10¹⁷ |
| 900 | 3×10²⁰ | −0.118 | −203 | −171 | −240 | −154 | −137 | 7.69×10¹⁷ |
| 900 | 10²¹ | −0.014 | −139 | −136 | −160 | −113 | −100 | 1.75×10¹⁸ |

With four different tenths of the k-points left out of the fit, the mean S at 300 K and 10¹⁹ electrons per cm³ is −389.4, −389.3, −389.3 and −389.7.

### Limits

The error bar on a Seebeck coefficient from the bands alone is its largest change when a tenth of the k-points is left out of the fit. That covers the sampling alone, and not the functional or the model. Along [1 −1 0] and (−0.06, 0.04, 1.00) the holes' mass is over 3, so their motion that way would be by hopping, and band transport's values along it aren't to be believed. Along [1 −1 0] and (0.04, −0.04, 1.00) the electrons' mass is over 3, so their motion that way would be by hopping, and band transport's values along it aren't to be believed. U − J is 5.7 eV on Yb f, as fixed by matching HSE06's gap in this compound; 1.4 eV on Os d, as fixed by matching half of HSE06's gap in this compound. In the run that relaxed it, with no Hubbard term, the cell was a metal. The moments were started parallel, which needn't be the lowest order, with a net 4 μB, and the cell ended with 4.0. That state is kept at every temperature. That parts the two spins' edges by 88 meV for holes and 327 meV for electrons. Once heat disorders the moments both spins would count alike, which can double a band's effective density of states and add up to (k/e) ln 2 to the size of its Seebeck coefficient. Spin–orbit coupling is left out, though it's strong in the open f shell of Yb. So the moments are of spin alone, and wherever f states carry the current these values may be off by far more than their error bars. Any open shell's filling is the one in which the run settled, and wasn't compared with others. No power factor is given. Moments that heat has disordered would scatter the carriers and change their bands, which this calculation leaves out. The bands are taken as rigid, and as they are at 0 K. Whether the crystal can be doped so far, or survives these temperatures, isn't decided here.
